# The statistical mechanics of Tl2GaRhF6

The nominal charges in Tl2GaRhF6 are Tl +1, Ga +1, Rh +3 and F -1. This works out the orderings within each of its polymorphs, which polymorph is lowest at each temperature, and whether it would split into other compounds. These energies come from a learned interatomic potential, not from DFT, and are for static structures at zero pressure. Heights are in meV per atom above the lowest state that the search found. A structure is given by its space group, its conventional cell in Å and degrees, and one atom of each site, with its Wyckoff position and fractional coordinates. Wave vectors and meshes refer to the primitive cell that was calculated, which isn't always the one printed. An atom's neighbours are those within 1.2 times the distance of its nearest, with each distance scaled by the two atoms' covalent radii, and any within the sum of those radii.

## Exchanges

The energy in eV to exchange two atoms and relax, from the cheapest to the dearest exchange tried:
In S1, in a cell of 40 atoms: Ga with Rh, 1.89 to 2.40; Ga with Tl, 4.23 to 5.23; Rh with Tl, 1.96 to 2.71.
In S2, in a cell of 40 atoms: Ga with Rh, 1.47 to 2.14; Ga with Tl, 3.99 to 5.12; Rh with Tl, 1.76 to 2.68.
In S3, in a cell of 40 atoms: Ga with Rh, 1.44 to 2.09; Ga with Tl, 4.09 to 5.07; Rh with Tl, 1.33 to 2.58.
In S4, in a cell of 40 atoms: Ga with Rh, 1.71 to 2.16; Ga with Tl, 3.76 to 4.92; Rh with Tl, 1.77 to 2.35.
In S5, in a cell of 40 atoms: Ga with Rh, 1.62 to 2.16; Ga with Tl, 4.30 to 4.95; Rh with Tl, 1.26 to 2.34.
In S6, in a cell of 40 atoms: Ga with Rh, 1.50 to 2.26; Ga with Tl, 4.18 to 5.30; Rh with Tl, 0.54 to 2.97.
In S7, in a cell of 40 atoms: Ga with Rh, 1.93 to 2.11; Ga with Tl, 4.13 to 5.05; Rh with Tl, 1.73 to 2.73.
In S8, in a cell of 40 atoms: Ga with Rh, 1.29 to 2.03; Ga with Tl, 4.09 to 5.10; Rh with Tl, 1.53 to 2.85.
In S9, in a cell of 40 atoms: Ga with Rh, 1.25 to 2.24; Ga with Tl, 3.74 to 5.08; Rh with Tl, 0.60 to 2.74.
In S10, in a cell of 40 atoms: Ga with Rh, 1.74 to 2.12; Ga with Tl, 4.79 to 5.07; Rh with Tl, 1.80 to 2.66.
In S11, in a cell of 40 atoms: Ga with Rh, 1.64 to 2.09; Ga with Tl, 3.70 to 4.94; Rh with Tl, 0.90 to 2.44.
In S12, in a cell of 40 atoms: Ga with Rh, 1.63 to 2.45; Ga with Tl, 3.92 to 5.08; Rh with Tl, 1.58 to 2.84.

## Competing phases

90 phases of these elements were relaxed in the same potential. They are known or predicted structures, some with an element swapped. The lowest mixture of them with the composition Tl2GaRhF6, by shares of the atoms, with formation energies in eV per atom:
0.6000 of TlGaF4 (C2/c), -2.5750
0.3333 of Tl3RhF6 (C2/m), -1.7491
0.0667 of Rh (Fm-3m), 0.0000
The mixture's formation energy is -2.1280 and that of the lowest state of Tl2GaRhF6 is -1.9946 eV per atom, so the crystal lies 133.4 meV/atom above the mixture at 0 K, without zero-point energy. At 0 K in this potential, Tl2GaRhF6 is unstable against decomposition into TlGaF4, Tl3RhF6 and Rh. A competing phase that the list lacks would raise that height.

Other phases, with the space group that each started in, its formation energy in eV per atom and its height in meV per atom above that mixture's plane, which isn't unique, as the mixture has fewer phases than elements:
Tl3GaF6 (C2/c) -2.246, 0
Tl3GaF6 (P21/c) -2.240, +7
Tl2RhF5 (C2/c) -1.732, +16
Tl2GaF5 (Cmcm) -2.352, +17
Rh (P63/mmc) 0.017, +17
TlGaF4 (P4/mmm) -2.553, +22
Tl3GaF6 (Fm-3m) -2.214, +32
Tl3RhF6 (Fm-3m) -1.717, +32
TlRhF4 (C2/c) -1.712, +34
Rh (P63/mmc) 0.039, +39
Tl4GaF7 (C2/m) -2.120, +44
Tl2RhF5 (P4/mmm) -1.695, +53
Tl3F5 (Pnma) -1.825, +71
TlF (Pbcm) -1.681, +72
GaF3 (R-3c) -2.912, +74
TlF (Aem2) -1.675, +78
TlF (P4/nmm) -1.675, +78
GaF3 (Cmcm) -2.899, +87
Tl2RhF7 (P21/c) -1.776, +88
TlF2 (C2/c) -1.849, +94
GaF3 (P4/mbm) -2.885, +101
TlF2 (P21/c) -1.842, +101
Tl2RhF6 (P-3m1) -1.696, +116
Tl2F3 (C2/m) -1.744, +124
RhF3 (R-3c) -1.618, +125
Tl3F4 (R-3m) -1.705, +130
Tl3RhF7 (Cm) -1.670, +131
TlF (Fm-3m) -1.616, +137
Tl2F5 (P63mc) -1.860, +138
TlGaF6 (R-3) -2.366, +146
TlF3 (Pnma) -1.848, +191
TlF3 (R-3c) -1.814, +224
TlF3 (Cmcm) -1.794, +245
Tl2F5 (C2/c) -1.733, +265
Tl3F8 (Pm-3m) -1.714, +298
GaRh7 (Fm-3m) -0.185, +436
Ga2Rh13 (P-1) -0.176, +487
RhF4 (Fdd2) -1.355, +504
Tl2Rh (I4/mcm) -0.072, +716
Tl5Rh3 (P-1) -0.012, +727
RhF5 (P21/c) -1.171, +766
Tl3Rh (P42/mnm) -0.019, +867
GaRh3 (I4/mmm) -0.365, +878
Tl3Rh (Cmcm) -0.007, +879
Tl9Rh2 (P21/c) 0.000, +967
TlF5 (Cm) -1.144, +990
RhF6 (Pnma) -0.997, +995
Tl4Rh (Pm-3m) 0.057, +1002
RhF6 (Im-3m) -0.969, +1023
Ga3Rh7 (C2/m) -0.426, +1065
GaRh2 (Pnma) -0.510, +1147
Tl (P63/mmc) 0.000, +1182
Tl (Im-3m) 0.000, +1182
Tl (Fm-3m) 0.002, +1184
Tl (P63/mmc) 0.003, +1184
Ga3Rh5 (Cmmm) -0.550, +1314
Tl12Ga (Im-3) 0.034, +1508
Ga5Rh6 (Immm) -0.661, +1598
Tl8Ga (I4/mmm) 0.031, +1634
GaRh (Pm-3m) -0.781, +1705
Ga6Rh5 (Immm) -0.720, +1992
Ga4Rh3 (R-3m) -0.665, +2175
F2 (C2/c) 0.000, +2324
F2 (Cmce) 0.001, +2325
F2 (C2/m) 0.002, +2326
Ga5Rh3 (P-1) -0.675, +2432
Ga5Rh3 (P-4n2) -0.671, +2436
Ga17Rh10 (P-4c2) -0.668, +2462
Ga2Rh (Pnma) -0.612, +2702
Ga2Rh (Cmcm) -0.592, +2722
Ga5Rh2 (C2/c) -0.530, +3021
Ga5Rh2 (P63/mmc) -0.502, +3049
Ga3Rh (Cmcm) -0.507, +3221
Ga3Rh (P42/mnm) -0.479, +3249
Ga9Rh2 (Pc) -0.394, +3673
Ga9Rh2 (P21/c) -0.394, +3674
Ga5Rh (I4/mcm) -0.358, +3784
Ga21Rh4 (Cmce) -0.348, +3827
Ga16Rh3 (Ccce) -0.345, +3842
TlGa4 (I4/mmm) 0.012, +4225
Ga (Cmce) 0.000, +4971
Ga (I4/mmm) 0.017, +4988
Ga (Cmcm) 0.020, +4991
Ga (Cmcm) 0.021, +4992

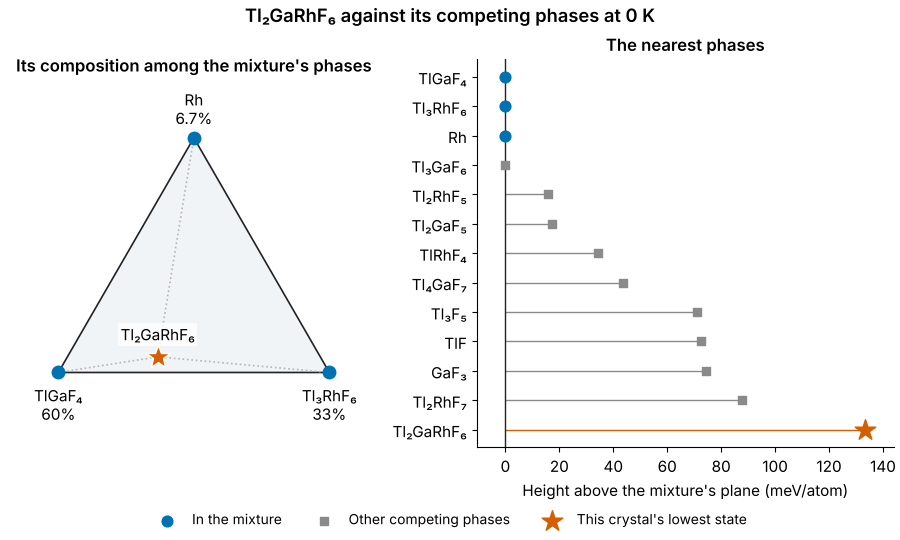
At 0 K the lowest state of Tl2GaRhF6 lies 133.4 meV/atom above the lowest mixture of the competing phases that were tried, which by shares of the atoms is 60% TlGaF4, 33% Tl3RhF6 and 6.7% Rh. On the right, the lowest form of each nearby phase is set against a plane through the mixture's energies. With fewer phases than elements that plane isn't unique, so the other phases' heights depend on its choice.

## The polymorphs against temperature

A polymorph is one ordered structure, or one framework with all its orderings, and states of nearly the same structure count as one. Its free energy is its static energy, with the free energy of its own orderings if it has any, plus harmonic vibrations, which for a framework are interpolated between those of up to three orderings. The symmetry copies of a framework's lowest ordering don't count as entropy in it. Polymorphs don't mix: at each temperature the crystal takes the one of lowest free energy. The harmonic estimate flatters floppy frameworks, above all when hot, and knows nothing of melting. Orderings are worked out for only a few frameworks at most, so any other polymorph has no entropy of mixing, and its free energy is an upper bound.

The polymorphs in order of free energy at 300 K, with the space group (at a tolerance of its own, so it can differ from the other tables') and the volume in Å³/atom of the lowest state, and the energy in meV per atom above the products: static, and then the free energy at 100, 300, 600 and 900 K:
S1, P-1, 15.47: +133.4; +135.5, +139.6, +146.0, +152.4
S2, Pm, 15.61: +140.2; +141.7, +144.8, +149.6, +154.3
S3, P1, 15.57: +140.8; +142.5, +145.9, +151.1, +156.2
S6, P-1, 15.88: +144.1; +145.1, +146.4, +148.7, +150.9
S5, P-1, 15.62: +142.8; +144.4, +148.0, +153.2, +158.4 (its lowest state is S4)
S8, P1, 15.72: +145.8; +147.2, +150.1, +154.5, +158.9
S9, Pm, 15.68: +146.9; +148.2, +150.8, +154.9, +158.9
S7, P21, 15.59: +145.7; +147.7, +152.3, +159.2, +166.1
S11, P1, 15.84: +147.9; +149.5, +152.7, +157.7, +162.6
S10, P1, 15.50: +147.2; +149.0, +153.0, +159.1, +165.1
S14, Pm, 15.68: +149.2; +150.3, +153.2, +157.5, +161.7
S13, P1, 15.94: +148.5; +150.2, +153.5, +158.7, +163.9
S45, P1, 15.78: +153.0; +153.5, +155.4, +158.2, +160.9
S71, P1, 15.74: +155.3; +155.7, +157.0, +158.9, +160.9
S89, P1, 15.92: +156.1; +156.6, +157.3, +158.4, +159.6 (soft modes, so its free energy is rough)
S83, P1, 16.34: +155.9; +156.5, +157.5, +159.1, +160.8
S51, C2/m, 15.37: +153.7; +155.5, +158.4, +163.1, +167.8
S204, P21/c, 15.04: +165.8; +167.5, +170.1, +174.3, +178.5
S880, P21/c, 15.19: +191.0; +182.7, +172.9, +156.5, +139.7 (its lowest state is S873; soft modes, so its free energy is rough)

Would Tl2GaRhF6 split into other compounds? At each temperature in K, its lowest polymorph, that polymorph's free energy in meV per atom above the products', so that it splits where this is positive, and the reaction:
0 (static): S1, +133.4; 3 Tl2GaRhF6 → 3 TlGaF4 + Tl3RhF6 + 2 Rh
100: S1, +135.5; 3 Tl2GaRhF6 → Tl3RhF6 + 2 Rh + 3 TlGaF4
200: S1, +137.5; 3 Tl2GaRhF6 → Tl3RhF6 + 2 Rh + 3 TlGaF4
300: S1, +139.6; 3 Tl2GaRhF6 → Tl3RhF6 + 2 Rh + 3 TlGaF4
450: S1, +142.8; 3 Tl2GaRhF6 → Tl3RhF6 + 2 Rh + 3 TlGaF4
600: S1, +146.0; 3 Tl2GaRhF6 → Tl3RhF6 + 2 Rh + 3 TlGaF4
750: S880, +148.1; 3 Tl2GaRhF6 → Tl3RhF6 + 2 Rh + 3 TlGaF4
900: S880, +139.7; 3 Tl2GaRhF6 → Tl3RhF6 + 2 Rh + 3 TlGaF4

In this potential, at 100, 200, 300, 450, 600, 750 and 900 K Tl2GaRhF6 is unstable, and would split into Rh, Tl3RhF6 and TlGaF4. The products are the lowest mixture of the competing phases at each temperature, as ordered harmonic solids or ideal gases at 1 bar. There are no liquids, so a temperature at which a gas appears is rough. They form no solid solutions, which flatters a hot crystal. Nothing here says how fast it would split. Among the products at 0 K, TlGaF4 and Tl3RhF6 came from a known structure with an element swapped. Tl3RhF6 had over 1% of imaginary modes in a small supercell, which were counted as real, so the products' free energy is rough.

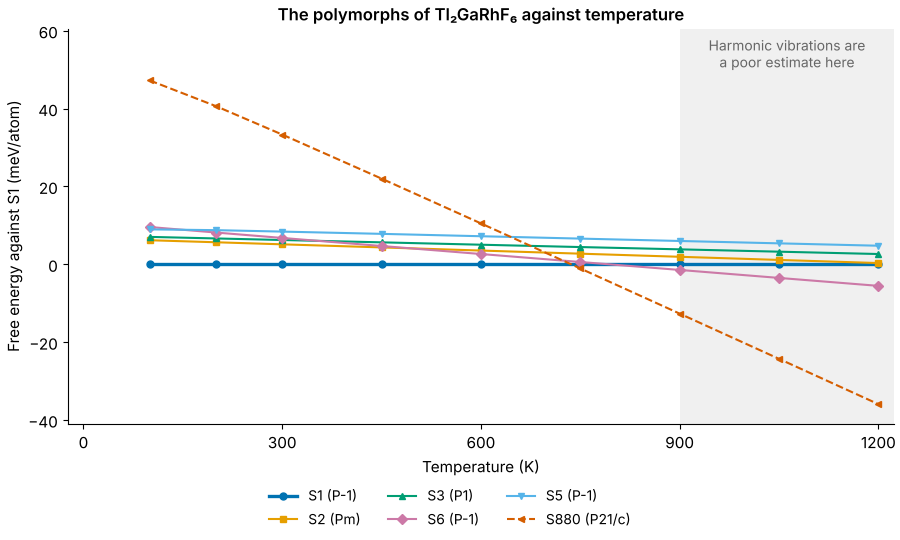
The free energies of the 6 polymorphs that come nearest to the lowest at some temperature up to 900 K, each with harmonic vibrations and any orderings of its own. The lowest is S1 from 100 to 600 K and S880 from 750 to 900 K. The next is S2 at 300 K, 5.1 meV/atom higher, and S6 at 900 K, 11.2 meV/atom higher. Dashed lines are rough: S880 owes much to soft modes, where the harmonic estimate is poor.

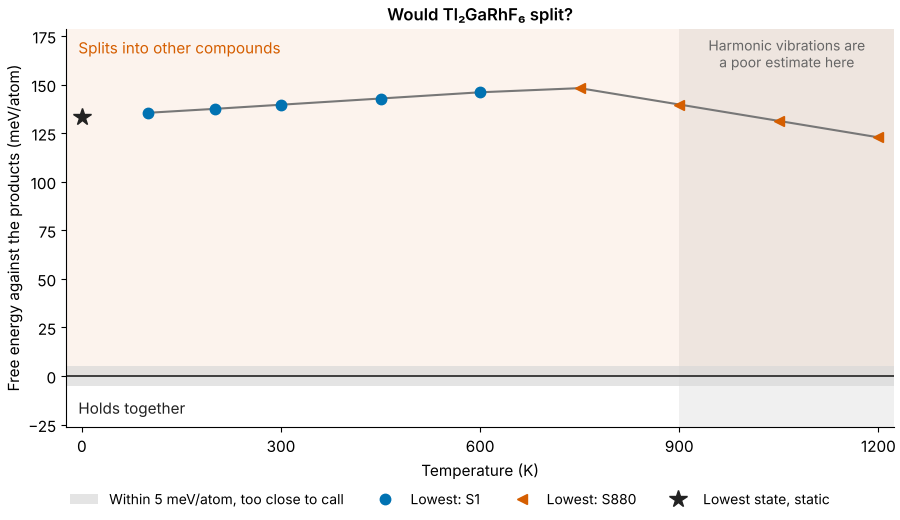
The free energy of the lowest polymorph against the lowest products at each temperature, in the learned potential with harmonic vibrations on both sides. It lies at +139.6 meV/atom at 300 K and +139.7 at 900 K. S880 owes much to soft modes, where the harmonic estimate is poor. The products are Rh, Tl3RhF6 and TlGaF4 at 300 K, and the same at 900 K. They form no solid solutions, and nothing is allowed to melt.
